# Powder patterns and thermal motion: Ba3Ta4Ga13, polymorph S3

DFT here is VASP in r²SCAN+rVV10.

Ba3Ta4Ga13 is treated as an alloy, with no charges.

The phonons here are calculated in the learned interatomic potential that was used for the structure search.

A powder pattern is how a laboratory would recognise the phase. The lines' places follow from the cell by Bragg's law, λ = 2d sin θ, and their strengths from the structure factor F = Σ f·exp(−2π² g·U·g)·exp(2πi g·r), summed over the atoms. Here g is the reciprocal vector of length 1/d, r an atom's place, U its tensor of mean square displacements, and f its scattering strength. For X-rays f starts at the atomic number and falls with sin θ/λ, and for neutrons it's a fixed length, which doesn't grow with the atomic number. Both come from standard tables for neutral, natural atoms. The wavelength is set to λ = 1.5406 Å (copper Kα₁) throughout.

Polymorph S3's values are those of ordering S3 (Cm, 40 atoms) alone. It stands for 100% of the weight at 300 K, which is its own and that of any other orderings that weren't calculated and are assigned to it. It is periodic, so disorder among the sites isn't included.

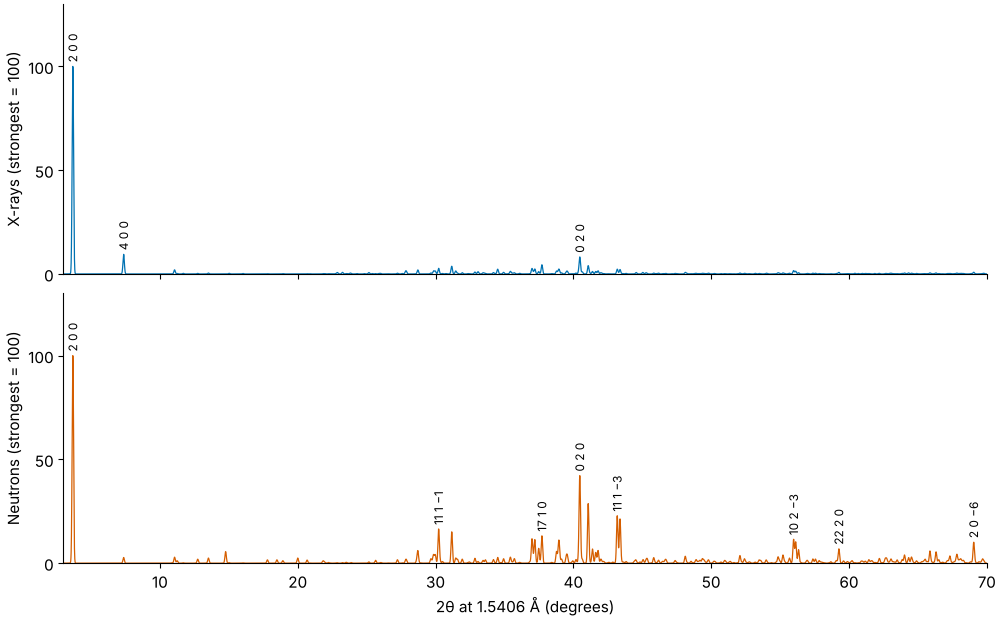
The calculated powder pattern of S3, for X-rays (top) and neutrons (bottom). Lines are given a full width of 0.12°, and some strong peaks are labelled, in the conventional cell of S3, by the reflection that adds the most at their top.

## Polymorph S3

DFT's static cell, in Cm, has a = 47.786, b = 4.431 and c = 8.123 Å, with α = 90.0°, β = 93.7° and γ = 90.0°. The thermal strain comes from the learned potential's phonons in twelve strained cells. To first order it is the elastic compliance times Σ E·γ/V, where E is a mode's energy with its zero-point part, γ its Grüneisen tensor and V the volume. At 300 K that gives 0.53%, 0.53% and 0.39% along a, b and c. The cell then has a = 48.041, b = 4.455 and c = 8.155 Å, with α = 90.0°, β = 93.6° and γ = 90.0°, which is 1.5% larger in volume. The fractional coordinates are left as DFT's.

### Thermal motion

An atom of mass m has U = Σ E·e·e*/(m·ω²), averaged over the mesh's wave vectors and summed over the branches, where E is a mode's energy with its zero-point part and e the atom's part of its eigenvector. These come from the learned potential's harmonic phonons, on a mesh of 16×8×2. A finite mesh misses a little of the longest waves' motion. At 300 K the distinct sites have the following, in Å², with B = 8π²U for the mean.

| Element and Wyckoff letter | x | y | z | Least U | Middle | Greatest | Mean U | B |
| --- | --- | --- | --- | --- | --- | --- | --- | --- |
| Ga a | 0.8187 | 0.0000 | 0.6696 | 0.0074 | 0.0074 | 0.0094 | 0.0080 | 0.64 |
| Ga a | 0.5695 | 0.5000 | 0.9186 | 0.0100 | 0.0104 | 0.0245 | 0.0149 | 1.18 |
| Ga a | 0.9676 | 0.0000 | 0.5578 | 0.0097 | 0.0114 | 0.0135 | 0.0115 | 0.91 |
| Ga a | 0.8694 | 0.0000 | 0.5139 | 0.0087 | 0.0102 | 0.0221 | 0.0137 | 1.08 |
| Ga a | 0.6872 | 0.5000 | 0.4624 | 0.0064 | 0.0064 | 0.0123 | 0.0084 | 0.66 |
| Ga a | 0.6566 | 0.0000 | 0.4638 | 0.0071 | 0.0093 | 0.0109 | 0.0091 | 0.72 |
| Ga a | 0.6837 | 0.5000 | 0.1251 | 0.0068 | 0.0073 | 0.0112 | 0.0084 | 0.67 |
| Ga a | 0.8535 | 0.5000 | 0.6844 | 0.0070 | 0.0113 | 0.0340 | 0.0174 | 1.38 |
| Ga a | 0.9562 | 0.5000 | 0.3733 | 0.0101 | 0.0116 | 0.0341 | 0.0186 | 1.47 |
| Ga a | 0.7462 | 0.5000 | 0.6706 | 0.0042 | 0.0053 | 0.0100 | 0.0065 | 0.51 |
| Ga a | 0.8694 | 0.0000 | 0.8615 | 0.0107 | 0.0146 | 0.0220 | 0.0158 | 1.25 |
| Ga a | 0.5683 | 0.5000 | 0.5997 | 0.0100 | 0.0104 | 0.0249 | 0.0151 | 1.19 |
| Ga a | 0.6509 | 0.0000 | 0.1225 | 0.0063 | 0.0111 | 0.0119 | 0.0098 | 0.77 |
| Ga a | 0.8204 | 0.0000 | 0.3260 | 0.0069 | 0.0095 | 0.0103 | 0.0089 | 0.70 |
| Ga a | 0.6042 | 0.0000 | 0.9364 | 0.0087 | 0.0113 | 0.0149 | 0.0116 | 0.92 |
| Ga a | 0.8004 | 0.5000 | 0.4703 | 0.0056 | 0.0063 | 0.0175 | 0.0098 | 0.77 |
| Ga a | 0.9217 | 0.0000 | 0.0547 | 0.0094 | 0.0141 | 0.0251 | 0.0162 | 1.28 |
| Ga a | 0.5592 | 0.0000 | 0.4156 | 0.0087 | 0.0113 | 0.0140 | 0.0113 | 0.89 |
| Ga a | 0.9590 | 0.5000 | 0.0604 | 0.0099 | 0.0110 | 0.0353 | 0.0187 | 1.48 |
| Ga a | 0.8186 | 0.0000 | 0.0094 | 0.0061 | 0.0075 | 0.0100 | 0.0079 | 0.62 |
| Ga a | 0.7031 | 0.0000 | 0.9170 | 0.0057 | 0.0079 | 0.0120 | 0.0085 | 0.67 |
| Ga a | 0.6042 | 0.0000 | 0.6108 | 0.0081 | 0.0146 | 0.0151 | 0.0126 | 1.00 |
| Ga a | 0.9201 | 0.0000 | 0.3750 | 0.0094 | 0.0129 | 0.0182 | 0.0135 | 1.07 |
| Ga a | 0.7570 | 0.0000 | 0.1713 | 0.0041 | 0.0050 | 0.0084 | 0.0059 | 0.46 |
| Ga a | 0.5580 | 0.0000 | 0.0948 | 0.0089 | 0.0116 | 0.0139 | 0.0115 | 0.91 |
| Ga a | 0.9657 | 0.0000 | 0.8836 | 0.0094 | 0.0110 | 0.0156 | 0.0120 | 0.95 |
| Ba a | 0.9189 | 0.5000 | 0.7040 | 0.0068 | 0.0083 | 0.0093 | 0.0081 | 0.64 |
| Ba a | 0.5102 | 0.5000 | 0.2387 | 0.0104 | 0.0109 | 0.0111 | 0.0108 | 0.85 |
| Ba a | 0.6496 | 0.5000 | 0.7828 | 0.0061 | 0.0088 | 0.0104 | 0.0084 | 0.66 |
| Ba a | 0.5157 | 0.0000 | 0.7385 | 0.0106 | 0.0113 | 0.0117 | 0.0112 | 0.88 |
| Ba a | 0.8704 | 0.5000 | 0.1857 | 0.0090 | 0.0108 | 0.0131 | 0.0110 | 0.87 |
| Ba a | 0.6104 | 0.5000 | 0.2781 | 0.0079 | 0.0079 | 0.0103 | 0.0087 | 0.69 |
| Ta a | 0.7132 | 0.0000 | 0.6017 | 0.0049 | 0.0059 | 0.0079 | 0.0062 | 0.49 |
| Ta a | 0.7361 | 0.5000 | 0.9889 | 0.0045 | 0.0053 | 0.0055 | 0.0051 | 0.40 |
| Ta a | 0.7904 | 0.5000 | 0.1450 | 0.0048 | 0.0055 | 0.0063 | 0.0055 | 0.44 |
| Ta a | 0.7382 | 0.5000 | 0.3432 | 0.0032 | 0.0036 | 0.0051 | 0.0039 | 0.31 |
| Ta a | 0.7047 | 0.0000 | 0.2627 | 0.0048 | 0.0052 | 0.0058 | 0.0053 | 0.42 |
| Ta a | 0.7991 | 0.5000 | 0.8060 | 0.0042 | 0.0050 | 0.0061 | 0.0051 | 0.41 |
| Ta a | 0.7674 | 0.0000 | 0.4955 | 0.0044 | 0.0051 | 0.0054 | 0.0050 | 0.39 |
| Ta a | 0.7653 | 0.0000 | 0.8557 | 0.0032 | 0.0039 | 0.0057 | 0.0043 | 0.34 |

| T (K) | Mean U of Ga | Mean U of Ba | Mean U of Ta |
| --- | --- | --- | --- |
| 0 | 0.0022 | 0.0016 | 0.0009 |
| 100 | 0.0044 | 0.0035 | 0.0019 |
| 200 | 0.0080 | 0.0065 | 0.0034 |
| 300 | 0.0118 | 0.0097 | 0.0051 |
| 400 | 0.0156 | 0.0129 | 0.0067 |
| 600 | 0.0232 | 0.0192 | 0.0100 |
| 900 | 0.0348 | 0.0288 | 0.0150 |

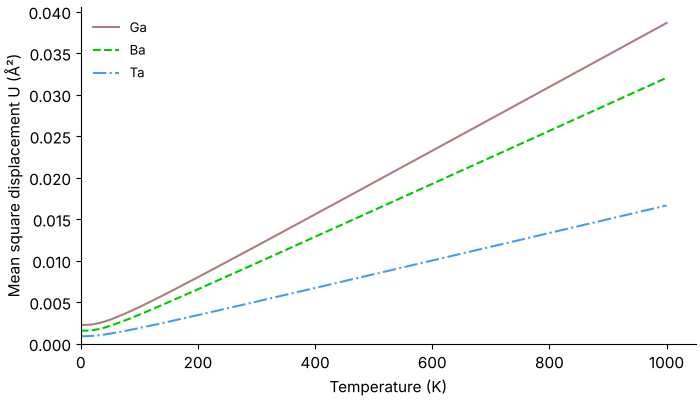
The harmonic mean square displacement along one direction in S3, averaged over directions and over each element's atoms. What remains at 0 K is zero-point motion.

### The strongest X-ray line, worked through

For 2 0 0, d = 23.9722 Å, so 2θ = 3.68° and sin θ/λ = 0.0209 per Å. Each element's sum is over its atoms in the calculated cell of 40, and holds their phases and thermal factors.

| Element | f (electrons) | Sum, real part | Imaginary part |
| --- | --- | --- | --- |
| Ga | 30.86 | −0.125 | −0.714 |
| Ba | 55.67 | 2.316 | 0.409 |
| Ta | 72.74 | −7.357 | −0.168 |

Adding f times each sum gives |F| = 410.2 electrons. The line's strength is |F|² times the number of equivalent reflections, 2, times the Lorentz and polarisation factor (1 + cos²2θ)/(sin²θ·cos θ) = 1934.0. Neutrons have the same form without the factor 1 + cos²2θ.

### Lines

From 2θ = 3.1° to 70°, 114 distinct reflections reach 1% of the strongest for X-rays or for neutrons. Reflections that overlap are listed apart.

| h k l | d (Å) | 2θ (°) | Equivalents | X-ray F (electrons) | X-ray strength (strongest = 100) | Neutron F (fm) | Neutron strength (strongest = 100) |
| --- | --- | --- | --- | --- | --- | --- | --- |
| 2 0 0 | 23.9722 | 3.68 | 2 | 410.2 | 100.0 | 40.2 | 100.0 |
| 4 0 0 | 11.9861 | 7.37 | 2 | 252.6 | 9.4 | 13.3 | 2.7 |
| 6 0 0 | 7.9907 | 11.06 | 2 | 173.7 | 2.0 | 20.4 | 2.9 |
| 2 0 −1 | 7.8593 | 11.25 | 2 | 60.6 | 0.2 | 13.2 | 1.2 |
| 4 0 −1 | 6.9403 | 12.74 | 2 | 73.5 | 0.3 | 19.1 | 1.9 |
| 4 0 1 | 6.5433 | 13.52 | 2 | 99.5 | 0.4 | 23.0 | 2.5 |
| 8 0 0 | 5.9930 | 14.77 | 2 | 17.3 | 0.0 | 37.8 | 5.6 |
| 8 0 −1 | 4.9786 | 17.80 | 2 | 66.1 | 0.1 | 24.2 | 1.6 |
| 10 0 0 | 4.7944 | 18.49 | 2 | 24.0 | 0.0 | 25.1 | 1.6 |
| 8 0 1 | 4.6862 | 18.92 | 2 | 82.1 | 0.1 | 22.2 | 1.2 |
| 1 1 0 | 4.4356 | 20.00 | 4 | 24.6 | 0.0 | 23.9 | 2.5 |
| 3 1 0 | 4.2912 | 20.68 | 4 | 51.9 | 0.1 | 19.2 | 1.5 |
| 8 0 −2 | 3.4701 | 25.65 | 2 | 118.8 | 0.2 | 32.0 | 1.4 |
| 8 0 2 | 3.2717 | 27.24 | 2 | 183.8 | 0.3 | 37.0 | 1.6 |
| 9 1 −1 | 3.1975 | 27.88 | 4 | 224.0 | 1.0 | 24.4 | 1.3 |
| 11 1 0 | 3.1154 | 28.63 | 4 | 55.7 | 0.1 | 22.2 | 1.1 |
| 9 1 1 | 3.1061 | 28.72 | 4 | 323.5 | 1.9 | 52.1 | 5.8 |
| 10 0 2 | 3.0099 | 29.66 | 2 | 208.2 | 0.4 | 39.6 | 1.6 |
| 1 1 2 | 2.9898 | 29.86 | 4 | 289.2 | 1.4 | 42.3 | 3.6 |
| 3 1 −2 | 2.9781 | 29.98 | 4 | 285.2 | 1.4 | 44.5 | 3.9 |
| 11 1 −1 | 2.9545 | 30.23 | 4 | 405.8 | 2.7 | 91.5 | 16.3 |
| 12 0 −2 | 2.9456 | 30.32 | 2 | 80.5 | 0.1 | 32.7 | 1.0 |
| 11 1 1 | 2.8666 | 31.18 | 4 | 483.1 | 3.6 | 90.5 | 15.0 |
| 13 1 0 | 2.8408 | 31.47 | 4 | 308.5 | 1.4 | 36.5 | 2.4 |
| 5 1 2 | 2.8295 | 31.59 | 4 | 158.9 | 0.4 | 31.8 | 1.8 |
| 7 1 −2 | 2.7999 | 31.94 | 4 | 204.8 | 0.6 | 33.1 | 1.9 |
| 13 1 −1 | 2.7237 | 32.86 | 4 | 261.2 | 0.9 | 37.3 | 2.3 |
| 2 0 3 | 2.6767 | 33.45 | 2 | 271.0 | 0.5 | 39.6 | 1.3 |
| 18 0 0 | 2.6636 | 33.62 | 2 | 179.1 | 0.2 | 44.6 | 1.6 |
| 6 0 −3 | 2.6198 | 34.20 | 2 | 322.5 | 0.7 | 47.2 | 1.7 |
| 15 1 0 | 2.5970 | 34.51 | 4 | 431.7 | 2.3 | 42.6 | 2.8 |
| 9 1 2 | 2.5661 | 34.94 | 4 | 254.0 | 0.8 | 37.8 | 2.1 |
| 8 0 −3 | 2.5324 | 35.42 | 2 | 381.6 | 0.8 | 54.3 | 2.1 |
| 15 1 −1 | 2.5118 | 35.72 | 4 | 222.0 | 0.6 | 39.0 | 2.2 |
| 10 0 −3 | 2.4278 | 37.00 | 2 | 697.0 | 2.6 | 131.1 | 11.5 |
| 11 1 2 | 2.4214 | 37.10 | 4 | 241.7 | 0.6 | 38.5 | 2.0 |
| 8 0 3 | 2.4147 | 37.21 | 2 | 667.9 | 2.3 | 129.6 | 11.1 |
| 20 0 0 | 2.3972 | 37.49 | 2 | 471.5 | 1.1 | 104.6 | 7.1 |
| 13 1 −2 | 2.3845 | 37.69 | 4 | 239.1 | 0.6 | 35.2 | 1.6 |
| 17 1 0 | 2.3829 | 37.72 | 4 | 622.6 | 3.9 | 95.5 | 11.8 |
| 17 1 −1 | 2.3206 | 38.77 | 4 | 166.9 | 0.3 | 32.2 | 1.3 |
| 1 1 −3 | 2.3204 | 38.78 | 4 | 341.8 | 1.1 | 58.8 | 4.2 |
| 12 0 −3 | 2.3134 | 38.90 | 2 | 353.9 | 0.6 | 58.6 | 2.1 |
| 3 1 −3 | 2.3108 | 38.94 | 4 | 391.2 | 1.4 | 75.8 | 7.0 |
| 1 1 3 | 2.3083 | 38.99 | 4 | 286.7 | 0.8 | 56.6 | 3.9 |
| 10 0 3 | 2.2995 | 39.14 | 2 | 324.5 | 0.5 | 55.9 | 1.9 |
| 5 1 −3 | 2.2805 | 39.48 | 4 | 294.7 | 0.8 | 47.0 | 2.6 |
| 3 1 3 | 2.2756 | 39.57 | 4 | 318.2 | 0.9 | 47.3 | 2.6 |
| 17 1 1 | 2.2546 | 39.96 | 4 | 88.7 | 0.1 | 30.8 | 1.1 |
| 15 1 −2 | 2.2421 | 40.19 | 4 | 219.1 | 0.4 | 39.0 | 1.8 |
| 7 1 −3 | 2.2317 | 40.38 | 4 | 268.1 | 0.6 | 42.9 | 2.1 |
| 0 2 0 | 2.2274 | 40.47 | 2 | 1315.8 | 7.5 | 264.5 | 39.7 |
| 5 1 3 | 2.2249 | 40.51 | 4 | 310.9 | 0.8 | 49.9 | 2.8 |
| 2 2 0 | 2.2178 | 40.65 | 4 | 343.1 | 1.0 | 40.8 | 1.9 |
| 19 1 0 | 2.1956 | 41.08 | 4 | 686.9 | 3.9 | 160.1 | 28.4 |
| 12 0 3 | 2.1811 | 41.36 | 2 | 338.6 | 0.5 | 61.7 | 2.1 |
| 22 0 0 | 2.1793 | 41.40 | 2 | 438.8 | 0.8 | 96.6 | 5.1 |
| 9 1 −3 | 2.1680 | 41.62 | 4 | 377.6 | 1.2 | 69.0 | 5.1 |
| 7 1 3 | 2.1597 | 41.79 | 4 | 432.4 | 1.5 | 75.5 | 6.1 |
| 19 1 −1 | 2.1498 | 41.99 | 4 | 266.9 | 0.6 | 41.5 | 1.8 |
| 11 1 −3 | 2.0933 | 43.18 | 4 | 527.5 | 2.1 | 148.5 | 22.3 |
| 8 2 0 | 2.0878 | 43.30 | 4 | 13.4 | 0.0 | 36.4 | 1.3 |
| 9 1 3 | 2.0839 | 43.39 | 4 | 530.3 | 2.1 | 144.2 | 20.9 |
| 17 1 2 | 2.0099 | 45.07 | 4 | 143.0 | 0.1 | 35.3 | 1.2 |
| 11 1 3 | 2.0015 | 45.27 | 4 | 287.9 | 0.6 | 36.8 | 1.3 |
| 21 1 −1 | 1.9979 | 45.36 | 4 | 137.2 | 0.1 | 44.1 | 1.8 |
| 19 1 −2 | 1.9783 | 45.83 | 4 | 243.0 | 0.4 | 53.7 | 2.6 |
| 18 0 −3 | 1.9638 | 46.19 | 2 | 322.6 | 0.3 | 48.2 | 1.0 |
| 6 0 4 | 1.9425 | 46.72 | 2 | 252.9 | 0.2 | 55.6 | 1.4 |
| 10 0 −4 | 1.9171 | 47.38 | 2 | 224.9 | 0.2 | 48.3 | 1.0 |
| 19 1 2 | 1.8893 | 48.12 | 4 | 292.5 | 0.5 | 58.1 | 2.8 |
| 21 1 −2 | 1.8601 | 48.93 | 4 | 159.5 | 0.1 | 35.1 | 1.0 |
| 3 1 −4 | 1.8506 | 49.19 | 4 | 190.4 | 0.2 | 40.2 | 1.3 |
| 1 1 4 | 1.8452 | 49.35 | 4 | 195.8 | 0.2 | 44.1 | 1.6 |
| 8 2 2 | 1.8412 | 49.46 | 4 | 147.7 | 0.1 | 35.6 | 1.0 |
| 10 2 2 | 1.7904 | 50.96 | 4 | 172.2 | 0.2 | 38.2 | 1.1 |
| 19 1 −3 | 1.7546 | 52.08 | 4 | 278.5 | 0.4 | 65.8 | 3.2 |
| 17 1 3 | 1.7446 | 52.40 | 4 | 241.8 | 0.3 | 50.6 | 1.9 |
| 2 2 3 | 1.7121 | 53.48 | 4 | 229.5 | 0.2 | 37.8 | 1.0 |
| 18 2 0 | 1.7087 | 53.59 | 4 | 147.1 | 0.1 | 42.5 | 1.3 |
| 6 2 −3 | 1.6969 | 53.99 | 4 | 274.2 | 0.3 | 45.0 | 1.4 |
| 8 2 −3 | 1.6725 | 54.85 | 4 | 331.2 | 0.5 | 53.4 | 1.9 |
| 21 1 −3 | 1.6721 | 54.86 | 4 | 147.9 | 0.1 | 39.5 | 1.1 |
| 19 1 3 | 1.6625 | 55.21 | 4 | 336.2 | 0.5 | 75.7 | 3.8 |
| 27 1 0 | 1.6495 | 55.68 | 4 | 238.7 | 0.2 | 53.3 | 1.9 |
| 10 2 −3 | 1.6413 | 55.98 | 4 | 588.8 | 1.4 | 125.7 | 10.4 |
| 8 2 3 | 1.6372 | 56.13 | 4 | 562.7 | 1.3 | 124.0 | 10.0 |
| 20 2 0 | 1.6317 | 56.34 | 4 | 390.9 | 0.6 | 99.7 | 6.4 |
| 12 2 −3 | 1.6046 | 57.38 | 4 | 304.0 | 0.4 | 56.4 | 2.0 |
| 10 2 3 | 1.5999 | 57.56 | 4 | 278.3 | 0.3 | 53.8 | 1.8 |
| 23 1 −3 | 1.5931 | 57.83 | 4 | 219.5 | 0.2 | 44.3 | 1.2 |
| 12 2 3 | 1.5584 | 59.25 | 4 | 287.8 | 0.3 | 58.8 | 2.1 |
| 22 2 0 | 1.5577 | 59.27 | 4 | 365.3 | 0.5 | 91.5 | 5.0 |
| 17 1 4 | 1.5080 | 61.44 | 4 | 154.0 | 0.1 | 51.7 | 1.5 |
| 28 0 −3 | 1.4912 | 62.20 | 2 | 367.8 | 0.2 | 85.0 | 2.0 |
| 26 0 3 | 1.4821 | 62.63 | 2 | 384.4 | 0.2 | 83.6 | 1.9 |
| 21 1 −4 | 1.4800 | 62.73 | 4 | 218.2 | 0.2 | 61.0 | 2.1 |
| 18 2 −3 | 1.4730 | 63.06 | 4 | 279.8 | 0.2 | 46.4 | 1.2 |
| 6 2 4 | 1.4640 | 63.49 | 4 | 215.1 | 0.1 | 53.5 | 1.5 |
| 30 0 2 | 1.4565 | 63.86 | 2 | 379.3 | 0.2 | 79.6 | 1.7 |
| 31 1 −1 | 1.4532 | 64.02 | 4 | 199.4 | 0.1 | 47.0 | 1.2 |
| 10 2 −4 | 1.4530 | 64.03 | 4 | 192.4 | 0.1 | 46.6 | 1.2 |
| 19 1 4 | 1.4530 | 64.03 | 4 | 256.1 | 0.2 | 54.4 | 1.6 |
| 9 1 5 | 1.4469 | 64.33 | 4 | 321.8 | 0.3 | 63.6 | 2.1 |
| 13 1 −5 | 1.4430 | 64.53 | 4 | 327.5 | 0.3 | 72.2 | 2.8 |
| 31 1 1 | 1.4233 | 65.53 | 4 | 219.0 | 0.1 | 59.6 | 1.8 |
| 30 0 −3 | 1.4167 | 65.87 | 2 | 582.0 | 0.5 | 146.4 | 5.5 |
| 28 0 3 | 1.4083 | 66.32 | 2 | 570.9 | 0.5 | 145.4 | 5.4 |
| 9 3 1 | 1.4047 | 66.51 | 4 | 225.3 | 0.1 | 46.9 | 1.1 |
| 11 3 −1 | 1.3898 | 67.32 | 4 | 271.9 | 0.2 | 83.0 | 3.4 |
| 11 3 1 | 1.3804 | 67.84 | 4 | 337.0 | 0.3 | 82.3 | 3.3 |
| 33 1 −1 | 1.3755 | 68.11 | 4 | 206.0 | 0.1 | 45.3 | 1.0 |
| 2 0 −6 | 1.3591 | 69.05 | 2 | 780.6 | 0.8 | 201.9 | 9.8 |
| 32 0 −3 | 1.3481 | 69.69 | 2 | 162.1 | 0.0 | 71.8 | 1.2 |

## Limits

Texture, absorption, anomalous scattering and diffuse scattering are left out. Each ordering is periodic, so lines that come only from its order would be weaker, broader or absent in a disordered sample.
